# The electronic structure of TlAgAs3AuO9, state by state (part 1 of 2)

The nominal charges in TlAgAs3AuO9 are Tl +1, Ag +1, As +5, Au +1 and O -2. A search with a learned interatomic potential found its low states, of which a few were chosen to stand for the rest. The states were relaxed in DFT (VASP 6.6.1, r²SCAN+rVV10, PAW, a cutoff of 600 eV, no spin-orbit coupling and no U), keeping their symmetry. They were picked by the potential's energies, as the lowest states of the close polymorphs and of some unlike ones, with samples of the orderings, so some low states are left out. The relaxations used a coarser k-mesh than the final energies and bands. A structure is given by its space group, its conventional cell in Å and degrees, and one atom of each site, with its Wyckoff position and fractional coordinates. Wave vectors and meshes refer to the primitive cell that was calculated, which isn't always the one printed. An atom's neighbours are those within 1.2 times the distance of its nearest, with each distance scaled by the two atoms' covalent radii, and any within the sum of those radii.

F1-1, one ordering of polymorph F1, has 60 atoms in the cell that was calculated.
Its relaxation, from the learned potential's structure, with the volume in Å³/atom, the pressure in GPa, the largest force in eV/Å and the energy in meV/atom above the last step's:
13.898 +3.01 0.547 +3.47
14.076 +0.28 0.074 +0.04
14.103 -0.01 0.009 0.00
Relaxed:
Cm; a 14.641, b 8.440, c 14.536, α 90.0, β 109.6, γ 90.0
Tl 2a 0.717 0.500 0.911
Tl 2a 0.611 0.000 0.087
Tl 2a 0.911 0.500 0.504
Tl 2a 0.944 0.000 0.092
Ag 2a 0.880 0.000 0.900
Ag 2a 0.543 0.000 0.894
Ag 2a 0.663 0.000 0.504
Ag 2a 0.781 0.500 0.106
As 4b 0.987 0.830 0.726
As 4b 0.822 0.330 0.725
As 4b 0.658 0.836 0.727
As 4b 0.509 0.835 0.277
As 4b 0.839 0.830 0.278
As 4b 0.674 0.331 0.279
Au 4b 0.525 0.688 0.502
Au 2a 0.858 0.000 0.502
Au 2a 0.701 0.500 0.502
O 4b 0.912 0.807 0.803
O 2a 0.551 0.500 0.797
O 4b 0.901 0.688 0.651
O 4b 0.569 0.314 0.650
O 4b 0.579 0.196 0.801
O 2a 0.917 0.000 0.651
O 4b 0.744 0.311 0.801
O 2a 0.882 0.500 0.799
O 4b 0.735 0.186 0.652
O 2a 0.753 0.500 0.650
O 2a 0.720 0.000 0.805
O 2a 0.592 0.000 0.651
O 4b 0.635 0.814 0.352
O 2a 0.819 0.000 0.352
O 4b 0.881 0.305 0.203
O 4b 0.545 0.691 0.202
O 4b 0.802 0.688 0.351
O 2a 0.520 0.000 0.199
O 4b 0.970 0.814 0.353
O 2a 0.655 0.500 0.353
O 4b 0.711 0.810 0.200
O 2a 0.854 0.000 0.206
O 2a 0.992 0.500 0.351
O 2a 0.685 0.500 0.204
Tl has 3 or 6 O at 2.39–2.85 Å; Ag has 3 or 6 O at 2.29–2.73 Å; As has 6 O at 1.80–1.89 Å; Au has 2 O at 2.03–2.06 Å; Tl–Ag contacts of 2.63–2.66 Å.
By those neighbours, no two Tl share an anion; no two Ag share an anion; the As polyhedra share edges with one another and form sheets; no two Au share an anion. All the bonds between cations and anions together form sheets.

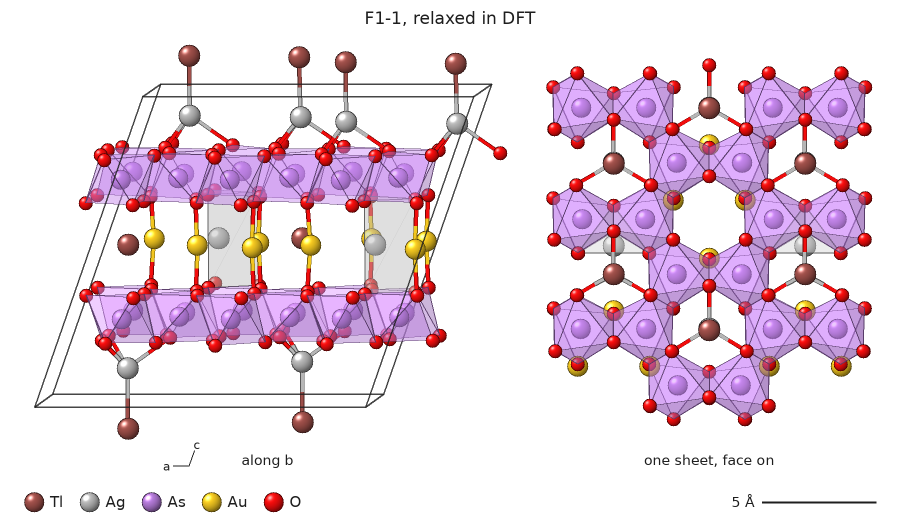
F1-1, relaxed in DFT, seen along b (left) and as one sheet, face on (right), with its conventional cell outlined. Polyhedra are drawn round Ag and As where four to nine neighbours enclose it, and the bonds of Tl are left out.

Volume 14.10 Å³/atom. Energy +11.6 meV/atom above DFT's lowest, where the learned potential had 0.0 above its own lowest of these.
On the final k-mesh, 3×4×2, the largest force is 0.024 eV/Å.
The gap is 1.28 eV, and the smallest direct one 1.80 eV.
The valence top lies at k = (0.000, 0.500, 0.500) in the calculated cell's axes, and is 53% Au d, 19% Tl s, 17% O p and 4% Au s. Its inverse masses along x, y and z are 1.96, -0.06 and 0.01 per electron mass.
The conduction bottom lies at k = (0.000, 0.000, 0.500) in the calculated cell's axes, and is 23% As s, 22% O p, 20% O s, 11% Au d and 7% Ag s. Its inverse masses along x, y and z are 2.24, 1.92 and 2.27 per electron mass.
The relaxation and the bands in r²SCAN+rVV10 took 8273 s on 16 CPU cores (Intel(R) Xeon(R) Processor).
In our DFT code, on that code's own k-mesh, r²SCAN without rVV10 gives a gap of 1.32 eV and the hybrid with 19.9% exact exchange 2.62 eV. That share is 1/ε∞, with ε∞ = 5.03 from r²SCAN's linear response for S32, since this one's own ε∞ wasn't calculated. Adding the shift gives 2.58 eV.
The density of states per eV and atom, smeared by 0.1 eV, against the energy in eV from the valence top. An orbital's share counts only what lies in the atoms' spheres. Energies with no states are left out. Columns: total, O p, As s, As p, Ag d, Au d.
-8.0: 0.25 0.12 0.00 0.05 0.00 0.01
-7.8: 0.39 0.19 0.00 0.08 0.00 0.01
-7.6: 0.38 0.18 0.00 0.08 0.00 0.01
-7.4: 0.50 0.24 0.00 0.10 0.00 0.01
-7.2: 0.49 0.25 0.00 0.10 0.00 0.01
-7.0: 0.49 0.25 0.00 0.10 0.00 0.01
-6.8: 0.37 0.19 0.00 0.07 0.00 0.01
-6.6: 0.32 0.17 0.00 0.06 0.00 0.00
-6.4: 0.26 0.14 0.00 0.05 0.00 0.00
-6.2: 0.24 0.13 0.00 0.04 0.00 0.00
-6.0: 0.30 0.16 0.00 0.05 0.00 0.01
-5.8: 0.27 0.13 0.00 0.03 0.00 0.01
-5.6: 0.38 0.17 0.00 0.02 0.01 0.02
-5.4: 0.35 0.17 0.00 0.03 0.01 0.02
-5.2: 0.43 0.22 0.00 0.03 0.01 0.03
-5.0: 0.54 0.27 0.00 0.03 0.02 0.05
-4.8: 0.49 0.24 0.00 0.02 0.02 0.05
-4.6: 0.40 0.19 0.00 0.01 0.01 0.06
-4.4: 0.58 0.28 0.00 0.01 0.02 0.10
-4.2: 0.72 0.38 0.00 0.01 0.05 0.08
-4.0: 0.87 0.45 0.00 0.01 0.08 0.10
-3.8: 0.86 0.41 0.00 0.01 0.07 0.14
-3.6: 0.92 0.46 0.00 0.01 0.09 0.12
-3.4: 0.96 0.49 0.00 0.01 0.10 0.11
-3.2: 1.10 0.56 0.00 0.02 0.12 0.14
-3.0: 1.14 0.59 0.00 0.01 0.16 0.11
-2.8: 1.01 0.50 0.00 0.01 0.17 0.11
-2.6: 1.11 0.48 0.00 0.01 0.24 0.16
-2.4: 1.07 0.41 0.00 0.01 0.29 0.17
-2.2: 1.03 0.36 0.00 0.01 0.24 0.25
-2.0: 0.71 0.19 0.00 0.00 0.16 0.24
-1.8: 0.75 0.20 0.00 0.00 0.27 0.16
-1.6: 0.78 0.22 0.00 0.01 0.28 0.13
-1.4: 0.89 0.28 0.00 0.01 0.30 0.14
-1.2: 0.37 0.11 0.00 0.00 0.11 0.06
-1.0: 0.13 0.03 0.00 0.00 0.02 0.04
-0.8: 0.07 0.01 0.00 0.00 0.01 0.03
-0.6: 0.11 0.02 0.00 0.00 0.01 0.05
-0.4: 0.07 0.01 0.00 0.00 0.00 0.03
-0.2: 0.06 0.01 0.00 0.00 0.00 0.03
0.0: 0.05 0.01 0.00 0.00 0.00 0.02
1.6: 0.03 0.00 0.00 0.00 0.00 0.00
1.8: 0.04 0.01 0.01 0.00 0.00 0.00
2.0: 0.05 0.01 0.01 0.00 0.00 0.00
2.2: 0.08 0.02 0.01 0.00 0.00 0.01
2.4: 0.09 0.02 0.01 0.00 0.00 0.01
2.6: 0.14 0.03 0.02 0.00 0.00 0.01
2.8: 0.17 0.04 0.02 0.00 0.00 0.01
3.0: 0.19 0.04 0.02 0.00 0.00 0.01
3.2: 0.30 0.06 0.02 0.00 0.00 0.01
3.4: 0.33 0.07 0.03 0.01 0.00 0.01
3.6: 0.36 0.10 0.05 0.01 0.00 0.01
3.8: 0.47 0.15 0.08 0.01 0.00 0.01
4.0: 0.55 0.18 0.10 0.01 0.00 0.01
4.2: 0.52 0.18 0.10 0.01 0.00 0.02
4.4: 0.37 0.12 0.06 0.00 0.00 0.02
4.6: 0.13 0.03 0.01 0.00 0.00 0.01
4.8: 0.15 0.03 0.01 0.00 0.00 0.00
5.0: 0.15 0.02 0.01 0.00 0.00 0.00
5.2: 0.16 0.02 0.01 0.00 0.00 0.00
5.4: 0.21 0.02 0.01 0.01 0.00 0.00
5.6: 0.13 0.01 0.00 0.00 0.00 0.00
5.8: 0.03 0.00 0.00 0.00 0.00 0.00
6.0: 0.02 0.00 0.00 0.00 0.00 0.00
6.2: 0.07 0.01 0.00 0.01 0.00 0.00
6.4: 0.09 0.01 0.00 0.02 0.00 0.00
6.6: 0.12 0.01 0.00 0.02 0.00 0.00
6.8: 0.24 0.02 0.00 0.05 0.00 0.00
7.0: 0.28 0.03 0.00 0.06 0.00 0.00
7.2: 0.32 0.03 0.00 0.06 0.00 0.00
7.4: 0.32 0.03 0.00 0.07 0.00 0.00
7.6: 0.36 0.04 0.00 0.07 0.00 0.00
7.8: 0.42 0.05 0.00 0.08 0.00 0.00
8.0: 0.42 0.05 0.00 0.08 0.00 0.00
8.2: 0.36 0.05 0.00 0.07 0.00 0.00
8.4: 0.34 0.05 0.00 0.07 0.00 0.00
8.6: 0.30 0.04 0.00 0.06 0.00 0.00
8.8: 0.39 0.06 0.00 0.08 0.00 0.00
9.0: 0.44 0.07 0.00 0.10 0.00 0.00
9.2: 0.42 0.07 0.00 0.10 0.00 0.00
9.4: 0.40 0.07 0.00 0.10 0.00 0.00
9.6: 0.40 0.07 0.00 0.10 0.00 0.00
9.8: 0.33 0.06 0.00 0.08 0.00 0.00

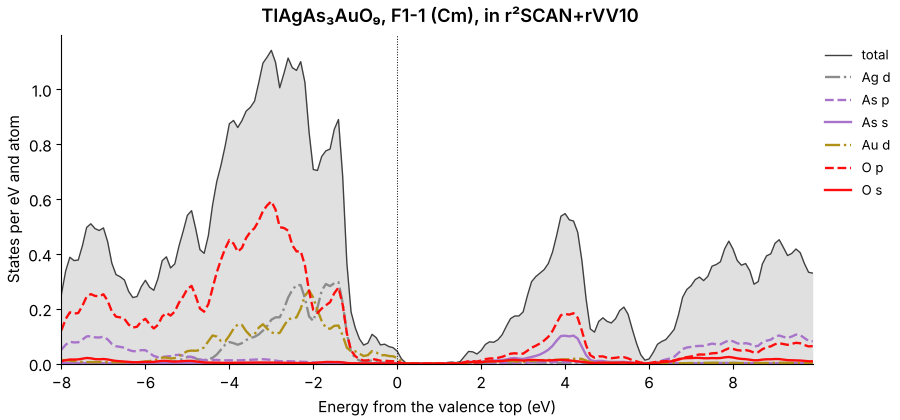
Density of states of F1-1, smeared by 0.1 eV. The gap on the k-mesh is 1.28 eV. The valence top has most weight on Au d, and the conduction bottom on As s. No bands along a path were calculated for this cell of 60 atoms.

F1-25, an ordering of polymorph F1, has 60 atoms in the cell that was calculated.
Relaxed:
P1; a 8.441, b 8.441, c 14.569, α 73.3, β 73.2, γ 60.0
Tl 0.002 0.112 0.915
Tl 0.674 0.785 0.913
Tl 0.278 0.386 0.089
Tl 0.225 0.335 0.500
Ag 0.345 0.455 0.896
Ag 0.487 0.596 0.489
Ag 0.945 0.052 0.106
Ag 0.610 0.717 0.107
As 0.732 0.183 0.724
As 0.073 0.842 0.724
As 0.399 0.846 0.725
As 0.736 0.509 0.725
As 0.067 0.506 0.729
As 0.396 0.176 0.729
As 0.219 0.658 0.273
As 0.550 0.327 0.273
As 0.883 0.331 0.278
As 0.223 0.991 0.278
As 0.550 0.995 0.277
As 0.887 0.658 0.277
Au 0.064 0.781 0.501
Au 0.672 0.173 0.501
Au 0.029 0.138 0.501
Au 0.687 0.796 0.501
O 0.787 0.279 0.802
O 0.839 0.949 0.796
O 0.675 0.412 0.651
O 0.633 0.119 0.650
O 0.508 0.222 0.802
O 0.972 0.081 0.651
O 0.457 0.943 0.803
O 0.507 0.617 0.799
O 0.341 0.076 0.655
O 0.302 0.785 0.651
O 0.169 0.897 0.802
O 0.637 0.746 0.649
O 0.112 0.618 0.802
O 0.167 0.277 0.807
O 0.009 0.742 0.650
O 0.967 0.450 0.655
O 0.833 0.567 0.803
O 0.299 0.409 0.657
O 0.071 0.552 0.348
O 0.073 0.181 0.353
O 0.316 0.816 0.201
O 0.037 0.763 0.199
O 0.777 0.511 0.352
O 0.372 0.480 0.196
O 0.734 0.216 0.352
O 0.737 0.846 0.354
O 0.989 0.478 0.201
O 0.708 0.423 0.201
O 0.444 0.179 0.348
O 0.038 0.146 0.206
O 0.403 0.885 0.352
O 0.404 0.512 0.346
O 0.655 0.145 0.199
O 0.371 0.097 0.201
O 0.109 0.842 0.352
O 0.706 0.813 0.205
Tl has 3 or 6 O at 2.40–2.83 Å; Ag has 3 or 6 O at 2.28–3.01 Å; As has 6 O at 1.80–1.89 Å; Au has 2 O at 2.03–2.05 Å; Tl–Ag contacts of 2.63–2.66 Å.
By those neighbours, no two Tl share an anion; no two Ag share an anion; the As polyhedra share edges with one another and form sheets; no two Au share an anion. All the bonds between cations and anions together form sheets.
Volume 14.13 Å³/atom. Energy +17.0 meV/atom above DFT's lowest, where the learned potential had +4.9 above its own lowest of these.
On the final k-mesh, 4×3×2, the largest force is 0.027 eV/Å.
The gap is 1.17 eV, and the smallest direct one 1.70 eV.
The valence top lies at k = (0.250, 0.333, 0.500) in the calculated cell's axes, and is 48% Au d, 22% Tl s, 21% O p and 3% Au s. Its inverse masses along x, y and z are 0.63, 1.96 and 0.02 per electron mass.
The conduction bottom lies at k = (0.000, 0.000, 0.500) in the calculated cell's axes, and is 22% As s, 22% O p, 20% O s, 12% Au d and 7% Ag s. Its inverse masses along x, y and z are 1.86, 1.81 and 2.31 per electron mass.
The relaxation and the bands in r²SCAN+rVV10 took 9739 s on 16 CPU cores (AMD EPYC).
In our DFT code, on that code's own k-mesh, r²SCAN without rVV10 gives a gap of 1.24 eV and the hybrid with 19.9% exact exchange 2.54 eV. That share is 1/ε∞, with ε∞ = 5.03 from r²SCAN's linear response for S32, since this one's own ε∞ wasn't calculated. Adding the shift gives 2.47 eV.

F1-4, an ordering of polymorph F1, has 60 atoms in the cell that was calculated.
Its relaxation, from the learned potential's structure, with the volume in Å³/atom, the pressure in GPa, the largest force in eV/Å and the energy in meV/atom above the last step's:
13.899 +3.03 0.490 +3.31
14.073 +0.28 0.052 +0.03
14.100 0.00 0.010 0.00
Relaxed:
P1; a 8.441, b 8.448, c 14.533, α 106.9, β 90.0, γ 120.0
Tl 0.115 0.121 0.086
Tl 0.389 0.669 0.913
Tl 0.589 0.069 0.496
Tl 0.724 0.340 0.909
Ag 0.788 0.467 0.103
Ag 0.456 0.805 0.106
Ag 0.051 0.993 0.894
Ag 0.340 0.564 0.496
As 0.181 0.916 0.274
As 0.842 0.916 0.274
As 0.848 0.248 0.275
As 0.508 0.247 0.275
As 0.506 0.574 0.273
As 0.176 0.574 0.274
As 0.655 0.872 0.723
As 0.325 0.872 0.723
As 0.330 0.214 0.722
As 0.992 0.214 0.722
As 0.996 0.544 0.721
As 0.656 0.544 0.721
Au 0.787 0.840 0.498
Au 0.162 0.840 0.498
Au 0.141 0.174 0.498
Au 0.799 0.490 0.498
O 0.278 0.068 0.197
O 0.950 0.791 0.202
O 0.409 0.088 0.348
O 0.116 0.752 0.350
O 0.226 0.732 0.200
O 0.082 0.056 0.349
O 0.947 0.400 0.198
O 0.617 0.126 0.202
O 0.079 0.422 0.350
O 0.787 0.088 0.348
O 0.898 0.068 0.197
O 0.747 0.386 0.350
O 0.615 0.733 0.200
O 0.278 0.447 0.196
O 0.745 0.752 0.350
O 0.451 0.422 0.349
O 0.561 0.400 0.198
O 0.407 0.706 0.348
O 0.549 0.619 0.647
O 0.181 0.254 0.648
O 0.812 0.131 0.797
O 0.761 0.799 0.798
O 0.509 0.288 0.649
O 0.480 0.851 0.802
O 0.215 0.950 0.648
O 0.845 0.582 0.647
O 0.480 0.468 0.801
O 0.428 0.131 0.797
O 0.178 0.619 0.647
O 0.146 0.184 0.794
O 0.887 0.288 0.649
O 0.507 0.905 0.648
O 0.146 0.799 0.798
O 0.097 0.468 0.801
O 0.844 0.950 0.648
O 0.812 0.516 0.795
Tl has 3 or 6 O at 2.39–2.85 Å; Ag has 3 or 6 O at 2.29–2.72 Å; As has 6 O at 1.81–1.88 Å; Au has 2 O at 2.03–2.05 Å; Tl–Ag contacts of 2.63–2.66 Å.
By those neighbours, no two Tl share an anion; no two Ag share an anion; the As polyhedra share edges with one another and form sheets; no two Au share an anion. All the bonds between cations and anions together form sheets.

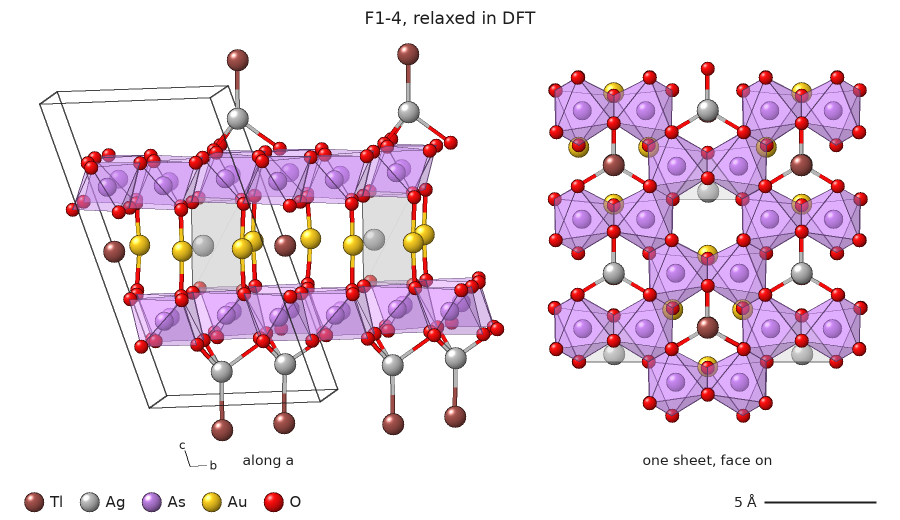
F1-4, relaxed in DFT, seen along a (left) and as one sheet, face on (right), with its conventional cell outlined. Polyhedra are drawn round Ag and As where four to nine neighbours enclose it, and the bonds of Tl are left out.

Volume 14.10 Å³/atom. Energy +11.9 meV/atom above DFT's lowest, where the learned potential had +0.6 above its own lowest of these.
On the final k-mesh, 3×4×2, the largest force is 0.017 eV/Å.
The gap is 1.25 eV, and the smallest direct one 1.74 eV.
The valence top lies at k = (0.000, 0.500, 0.500) in the calculated cell's axes, and is 54% Au d, 18% Tl s, 17% O p and 5% Au s. Its inverse masses along x, y and z are -0.06, 1.92 and 0.06 per electron mass.
The conduction bottom lies at k = (0.000, 0.000, 0.500) in the calculated cell's axes, and is 23% As s, 21% O s, 20% O p, 12% Au d and 7% Ag s. Its inverse masses along x, y and z are 2.09, 2.42 and 2.60 per electron mass.
The relaxation and the bands in r²SCAN+rVV10 took 10347 s on 16 CPU cores (AMD EPYC).
In our DFT code, on that code's own k-mesh, r²SCAN without rVV10 gives a gap of 1.29 eV and the hybrid with 19.9% exact exchange 2.61 eV. That share is 1/ε∞, with ε∞ = 5.03 from r²SCAN's linear response for S32, since this one's own ε∞ wasn't calculated. Adding the shift gives 2.56 eV.
The density of states per eV and atom, smeared by 0.1 eV, against the energy in eV from the valence top. An orbital's share counts only what lies in the atoms' spheres. Energies with no states are left out. Columns: total, O p, As s, As p, Ag d, Au d.
-8.0: 0.25 0.12 0.00 0.05 0.00 0.01
-7.8: 0.38 0.18 0.00 0.08 0.00 0.01
-7.6: 0.41 0.20 0.00 0.09 0.00 0.01
-7.4: 0.38 0.19 0.00 0.08 0.00 0.00
-7.2: 0.47 0.24 0.00 0.10 0.00 0.01
-7.0: 0.54 0.28 0.00 0.11 0.00 0.01
-6.8: 0.39 0.20 0.00 0.08 0.00 0.01
-6.6: 0.34 0.18 0.00 0.06 0.00 0.01
-6.4: 0.25 0.13 0.00 0.05 0.00 0.01
-6.2: 0.29 0.15 0.00 0.05 0.00 0.01
-6.0: 0.36 0.18 0.00 0.05 0.00 0.01
-5.8: 0.24 0.12 0.00 0.03 0.00 0.01
-5.6: 0.25 0.12 0.00 0.02 0.00 0.01
-5.4: 0.41 0.21 0.00 0.03 0.01 0.02
-5.2: 0.43 0.22 0.00 0.03 0.01 0.03
-5.0: 0.42 0.22 0.00 0.02 0.01 0.03
-4.8: 0.51 0.26 0.00 0.02 0.02 0.05
-4.6: 0.47 0.22 0.00 0.02 0.01 0.07
-4.4: 0.60 0.28 0.00 0.01 0.02 0.10
-4.2: 0.63 0.33 0.00 0.01 0.03 0.08
-4.0: 0.87 0.44 0.00 0.01 0.08 0.10
-3.8: 1.00 0.49 0.00 0.01 0.10 0.14
-3.6: 0.93 0.46 0.00 0.01 0.09 0.13
-3.4: 0.89 0.45 0.00 0.01 0.09 0.11
-3.2: 1.08 0.55 0.00 0.02 0.11 0.14
-3.0: 1.11 0.59 0.00 0.01 0.14 0.10
-2.8: 0.95 0.48 0.00 0.01 0.15 0.10
-2.6: 1.01 0.42 0.00 0.01 0.21 0.17
-2.4: 1.23 0.48 0.00 0.01 0.34 0.17
-2.2: 1.05 0.39 0.00 0.01 0.23 0.23
-2.0: 0.71 0.19 0.00 0.00 0.14 0.26
-1.8: 0.73 0.19 0.00 0.00 0.27 0.15
-1.6: 0.88 0.25 0.00 0.01 0.33 0.12
-1.4: 0.83 0.26 0.00 0.01 0.25 0.15
-1.2: 0.38 0.11 0.00 0.00 0.12 0.06
-1.0: 0.16 0.04 0.00 0.00 0.04 0.05
-0.8: 0.07 0.01 0.00 0.00 0.01 0.03
-0.6: 0.10 0.01 0.00 0.00 0.01 0.04
-0.4: 0.08 0.01 0.00 0.00 0.01 0.03
-0.2: 0.07 0.01 0.00 0.00 0.00 0.03
0.0: 0.05 0.01 0.00 0.00 0.00 0.02
1.6: 0.03 0.00 0.00 0.00 0.00 0.00
1.8: 0.04 0.01 0.01 0.00 0.00 0.00
2.0: 0.04 0.01 0.01 0.00 0.00 0.00
2.2: 0.08 0.02 0.01 0.00 0.00 0.01
2.4: 0.09 0.02 0.01 0.00 0.00 0.01
2.6: 0.12 0.03 0.01 0.00 0.00 0.01
2.8: 0.17 0.04 0.02 0.00 0.00 0.01
3.0: 0.21 0.04 0.02 0.00 0.00 0.01
3.2: 0.27 0.05 0.02 0.00 0.00 0.01
3.4: 0.31 0.07 0.03 0.00 0.00 0.01
3.6: 0.38 0.10 0.05 0.01 0.00 0.02
3.8: 0.49 0.15 0.09 0.01 0.00 0.01
4.0: 0.53 0.18 0.10 0.01 0.00 0.01
4.2: 0.53 0.19 0.10 0.01 0.00 0.02
4.4: 0.38 0.12 0.06 0.00 0.00 0.02
4.6: 0.13 0.03 0.01 0.00 0.00 0.01
4.8: 0.16 0.03 0.01 0.00 0.00 0.00
5.0: 0.15 0.02 0.01 0.00 0.00 0.00
5.2: 0.17 0.02 0.01 0.00 0.00 0.00
5.4: 0.22 0.02 0.01 0.01 0.00 0.00
5.6: 0.11 0.01 0.00 0.00 0.00 0.00
5.8: 0.04 0.00 0.00 0.00 0.00 0.00
6.0: 0.01 0.00 0.00 0.00 0.00 0.00
6.2: 0.07 0.01 0.00 0.01 0.00 0.00
6.4: 0.09 0.01 0.00 0.01 0.00 0.00
6.6: 0.11 0.01 0.00 0.02 0.00 0.00
6.8: 0.22 0.02 0.00 0.05 0.00 0.00
7.0: 0.33 0.03 0.00 0.07 0.00 0.00
7.2: 0.30 0.03 0.00 0.06 0.00 0.00
7.4: 0.31 0.03 0.00 0.07 0.00 0.00
7.6: 0.39 0.04 0.00 0.08 0.00 0.00
7.8: 0.43 0.05 0.00 0.08 0.00 0.00
8.0: 0.39 0.05 0.00 0.07 0.00 0.00
8.2: 0.33 0.04 0.00 0.06 0.00 0.00
8.4: 0.31 0.04 0.00 0.07 0.00 0.00
8.6: 0.33 0.05 0.00 0.07 0.00 0.00
8.8: 0.43 0.07 0.00 0.10 0.00 0.00
9.0: 0.47 0.08 0.00 0.11 0.00 0.00
9.2: 0.42 0.07 0.00 0.10 0.00 0.00
9.4: 0.41 0.07 0.00 0.10 0.00 0.00
9.6: 0.38 0.07 0.00 0.10 0.00 0.00
9.8: 0.34 0.07 0.00 0.09 0.00 0.00

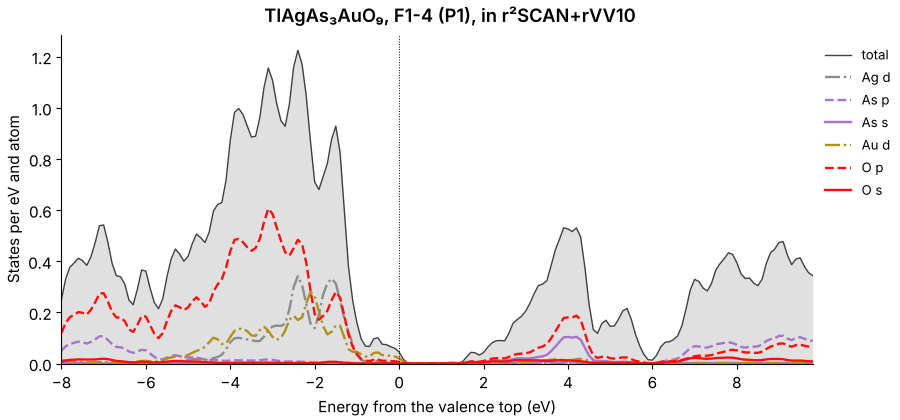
Density of states of F1-4, smeared by 0.1 eV. The gap on the k-mesh is 1.25 eV. The valence top has most weight on Au d, and the conduction bottom on As s. No bands along a path were calculated for this cell of 60 atoms.

F1-50, an ordering of polymorph F1, has 60 atoms in the cell that was calculated.
Relaxed:
P1; a 8.428, b 8.441, c 14.508, α 73.6, β 73.2, γ 60.1
Tl 0.774 0.654 0.908
Tl 0.444 0.310 0.912
Tl 0.592 0.428 0.497
Tl 0.057 0.900 0.093
Ag 0.112 0.984 0.902
Ag 0.152 0.304 0.501
Ag 0.387 0.229 0.104
Ag 0.348 0.908 0.497
As 0.176 0.367 0.727
As 0.840 0.367 0.727
As 0.843 0.040 0.724
As 0.502 0.040 0.724
As 0.502 0.709 0.725
As 0.174 0.708 0.725
As 0.659 0.843 0.276
As 0.331 0.842 0.276
As 0.333 0.505 0.275
As 0.995 0.505 0.275
As 0.000 0.174 0.280
As 0.654 0.174 0.280
Au 0.794 0.654 0.501
Au 0.160 0.654 0.501
Au 0.798 0.012 0.501
Au 0.767 0.491 0.084
O 0.276 0.142 0.805
O 0.940 0.429 0.800
O 0.404 0.269 0.651
O 0.112 0.604 0.651
O 0.224 0.478 0.800
O 0.076 0.302 0.655
O 0.939 0.807 0.800
O 0.611 0.090 0.798
O 0.075 0.936 0.651
O 0.785 0.269 0.651
O 0.887 0.142 0.805
O 0.742 0.975 0.650
O 0.608 0.478 0.800
O 0.275 0.755 0.803
O 0.742 0.604 0.651
O 0.446 0.936 0.651
O 0.563 0.807 0.800
O 0.404 0.651 0.649
O 0.551 0.023 0.353
O 0.183 0.396 0.347
O 0.815 0.661 0.203
O 0.767 0.992 0.204
O 0.507 0.357 0.353
O 0.483 0.943 0.200
O 0.216 0.693 0.353
O 0.846 0.064 0.353
O 0.484 0.326 0.200
O 0.429 0.661 0.203
O 0.182 0.023 0.353
O 0.147 0.612 0.202
O 0.891 0.357 0.353
O 0.509 0.737 0.353
O 0.145 0.992 0.204
O 0.098 0.326 0.200
O 0.847 0.693 0.353
O 0.815 0.272 0.207
Tl has 3 or 6 O at 2.33–2.87 Å; Ag has 2 to 6 O at 2.12–2.70 Å; As has 6 O at 1.81–1.89 Å; Au has 1 or 2 O at 2.03–2.13 Å; Tl–Ag contacts of 2.62–2.63 Å; Tl–Au contacts of 2.54 Å.
By those neighbours, no two Tl share an anion; no two Ag share an anion; the As polyhedra share edges with one another and form sheets; no two Au share an anion. All the bonds between cations and anions together form sheets.
Volume 14.07 Å³/atom. Energy +20.4 meV/atom above DFT's lowest, where the learned potential had +9.6 above its own lowest of these.
On the final k-mesh, 4×3×2, the largest force is 0.040 eV/Å.
The gap is 1.24 eV, and the smallest direct one 1.95 eV.
The valence top lies at k = (0.250, 0.333, 0.500) in the calculated cell's axes, and is 47% Au d, 24% Tl s, 18% O p and 4% Au s. Its inverse masses along x, y and z are 0.47, 1.65 and 0.00 per electron mass.
The conduction bottom lies at k = (0.000, 0.000, 0.500) in the calculated cell's axes, and is 20% As s, 19% O p, 19% O s, 10% Au d and 8% Tl s. Its inverse masses along x, y and z are 1.93, 1.94 and 2.25 per electron mass.
The relaxation and the bands in r²SCAN+rVV10 took 12970 s on 16 CPU cores (AMD EPYC).
In our DFT code, on that code's own k-mesh, r²SCAN without rVV10 gives a gap of 1.25 eV and the hybrid with 19.9% exact exchange 2.54 eV. That share is 1/ε∞, with ε∞ = 5.03 from r²SCAN's linear response for S32, since this one's own ε∞ wasn't calculated. Adding the shift gives 2.52 eV.

F1-8, an ordered state, has 60 atoms in the cell that was calculated.
Relaxed:
P1; a 8.442, b 8.470, c 14.532, α 73.2, β 73.2, γ 60.1
Tl 0.779 0.638 0.913
Tl 0.234 0.137 0.504
Tl 0.384 0.252 0.088
Tl 0.053 0.911 0.090
Ag 0.116 0.981 0.898
Ag 0.452 0.312 0.895
Ag 0.618 0.364 0.507
Ag 0.713 0.575 0.107
As 0.175 0.367 0.726
As 0.842 0.367 0.726
As 0.842 0.040 0.725
As 0.503 0.040 0.725
As 0.506 0.708 0.728
As 0.168 0.708 0.728
As 0.656 0.859 0.275
As 0.317 0.859 0.275
As 0.323 0.516 0.278
As 0.990 0.516 0.278
As 0.989 0.188 0.279
As 0.651 0.188 0.279
Au 0.804 0.653 0.502
Au 0.150 0.653 0.502
Au 0.803 0.002 0.502
Au 0.439 0.729 0.501
O 0.277 0.141 0.803
O 0.941 0.425 0.802
O 0.406 0.269 0.649
O 0.110 0.605 0.651
O 0.222 0.477 0.800
O 0.072 0.312 0.653
O 0.938 0.806 0.803
O 0.612 0.087 0.798
O 0.073 0.935 0.653
O 0.785 0.269 0.649
O 0.888 0.141 0.803
O 0.743 0.972 0.650
O 0.611 0.477 0.799
O 0.278 0.751 0.803
O 0.744 0.605 0.651
O 0.448 0.935 0.653
O 0.562 0.806 0.803
O 0.405 0.649 0.651
O 0.549 0.036 0.350
O 0.172 0.413 0.351
O 0.809 0.675 0.204
O 0.761 0.008 0.200
O 0.504 0.368 0.353
O 0.476 0.955 0.200
O 0.208 0.705 0.352
O 0.842 0.071 0.353
O 0.475 0.340 0.201
O 0.420 0.675 0.204
O 0.173 0.036 0.350
O 0.142 0.623 0.201
O 0.883 0.368 0.353
O 0.504 0.748 0.351
O 0.139 0.008 0.200
O 0.092 0.340 0.201
O 0.843 0.705 0.352
O 0.808 0.285 0.205
Tl has 3 or 6 O at 2.38–2.87 Å; Ag has 3 or 4 O at 2.29–2.67 Å; As has 6 O at 1.81–1.89 Å; Au has 2 O at 2.04–2.06 Å; Tl–Ag contacts of 2.63–2.65 Å; Ag–Au contacts of 2.67 Å.
By those neighbours, no two Tl share an anion; no two Ag share an anion; the As polyhedra share edges with one another and form sheets; no two Au share an anion. All the bonds between cations and anions together form sheets.
Volume 14.15 Å³/atom. Energy +13.9 meV/atom above DFT's lowest, where the learned potential had +2.3 above its own lowest of these.
On the final k-mesh, 4×3×2, the largest force is 0.027 eV/Å.
The gap is 0.90 eV, and the smallest direct one 1.53 eV.
The valence top lies at k = (0.500, 0.000, 0.000) in the calculated cell's axes, and is 74% Au d, 17% O p and 3% Au s. Its inverse masses along x, y and z are 3.58, 0.03 and 0.10 per electron mass.
The conduction bottom lies at k = (0.000, 0.000, 0.500) in the calculated cell's axes, and is 22% As s, 22% O p, 20% O s, 12% Au d and 8% Ag s. Its inverse masses along x, y and z are 1.89, 2.08 and 2.37 per electron mass.
The relaxation and the bands in r²SCAN+rVV10 took 8900 s on 16 CPU cores (Intel(R) Xeon(R) Processor).
In our DFT code, on that code's own k-mesh, r²SCAN without rVV10 gives a gap of 1.10 eV and the hybrid with 19.9% exact exchange 2.49 eV. That share is 1/ε∞, with ε∞ = 5.03 from r²SCAN's linear response for S32, since this one's own ε∞ wasn't calculated. Adding the shift gives 2.28 eV.

F1-SQS, a special quasirandom structure of polymorph F1, has 60 atoms in the cell that was calculated.
Relaxed:
P1; a 8.451, b 8.456, c 14.456, α 91.5, β 105.4, γ 119.8
Tl 0.805 0.330 0.092
Tl 0.259 0.933 0.497
Tl 0.614 0.277 0.498
Tl 0.330 0.629 0.909
Ag 0.838 0.039 0.497
Ag 0.472 0.661 0.097
Ag 0.095 0.485 0.531
Ag 0.987 0.953 0.902
As 0.911 0.731 0.267
As 0.914 0.063 0.270
As 0.245 0.392 0.273
As 0.244 0.732 0.268
As 0.573 0.060 0.266
As 0.573 0.392 0.268
As 0.876 0.227 0.730
As 0.875 0.556 0.729
As 0.216 0.899 0.730
As 0.209 0.224 0.726
As 0.542 0.556 0.723
As 0.545 0.900 0.728
Au 0.136 0.002 0.102
Au 0.851 0.687 0.499
Au 0.475 0.686 0.497
Au 0.636 0.331 0.919
O 0.059 0.766 0.187
O 0.785 0.830 0.194
O 0.081 0.672 0.340
O 0.752 0.632 0.348
O 0.733 0.500 0.195
O 0.043 0.964 0.341
O 0.403 0.449 0.197
O 0.124 0.497 0.197
O 0.415 0.333 0.343
O 0.084 0.295 0.346
O 0.062 0.167 0.190
O 0.378 0.633 0.348
O 0.736 0.112 0.193
O 0.456 0.165 0.186
O 0.747 0.004 0.342
O 0.413 0.966 0.340
O 0.401 0.827 0.192
O 0.707 0.296 0.339
O 0.623 0.076 0.653
O 0.246 0.074 0.654
O 0.131 0.330 0.802
O 0.798 0.046 0.803
O 0.288 0.782 0.654
O 0.850 0.383 0.805
O 0.953 0.741 0.650
O 0.577 0.740 0.646
O 0.465 0.997 0.806
O 0.127 0.717 0.802
O 0.623 0.448 0.651
O 0.180 0.049 0.804
O 0.288 0.404 0.650
O 0.920 0.411 0.655
O 0.795 0.666 0.800
O 0.463 0.383 0.802
O 0.953 0.115 0.652
O 0.514 0.713 0.797
Tl has 3 or 6 O at 2.32–2.92 Å; Ag has 2 or 3 O at 2.12–2.51 Å; As has 6 O at 1.81–1.93 Å; Au has 1 to 3 O at 2.04–2.27 Å; Tl–Ag contacts of 2.61 Å; Tl–Au contacts of 2.53 Å.
By those neighbours, the Tl polyhedra share edges with one another and form isolated groups; no two Ag share an anion; the As polyhedra share edges with one another and form sheets; no two Au share an anion. All the bonds between cations and anions together form sheets.
Volume 14.14 Å³/atom. Energy +73.5 meV/atom above DFT's lowest, where the learned potential had +65.2 above its own lowest of these.
On the final k-mesh, 4×3×2, the largest force is 0.036 eV/Å.
The gap is 0.85 eV, and the smallest direct one 0.93 eV.
The valence top lies at k = (0.500, 0.000, 0.500) in the calculated cell's axes, and is 40% Tl s, 29% O p and 21% Au d. Its inverse masses along x, y and z are 0.98, 0.81 and 0.10 per electron mass.
The conduction bottom lies at k = (0.000, 0.000, 0.500) in the calculated cell's axes, and is 26% Au s, 22% O p, 8% Ag s, 8% Au d and 8% O s. Its inverse masses along x, y and z are 0.49, 0.45 and 0.82 per electron mass.
The relaxation and the bands in r²SCAN+rVV10 took 8619 s on 16 CPU cores (AMD EPYC).
In our DFT code, on that code's own k-mesh, r²SCAN without rVV10 gives a gap of 0.92 eV and the hybrid with 19.9% exact exchange 2.15 eV. That share is 1/ε∞, with ε∞ = 5.03 from r²SCAN's linear response for S32, since this one's own ε∞ wasn't calculated. Adding the shift gives 2.08 eV.

F2-10, an ordering of polymorph F2, has 60 atoms in the cell that was calculated.
Its relaxation, from the learned potential's structure, with the volume in Å³/atom, the pressure in GPa, the largest force in eV/Å and the energy in meV/atom above the last step's:
13.986 +3.01 0.482 +3.31
14.164 +0.25 0.057 +0.03
14.188 +0.04 0.010 0.00
Relaxed:
P1; a 8.440, b 8.468, c 14.571, α 90.0, β 106.8, γ 119.9
Tl 0.596 0.515 0.091
Tl 0.184 0.285 0.496
Tl 0.137 0.782 0.909
Tl 0.802 0.110 0.912
Ag 0.935 0.178 0.104
Ag 0.630 0.176 0.498
Ag 0.266 0.843 0.101
Ag 0.460 0.440 0.897
As 0.047 0.906 0.275
As 0.375 0.228 0.270
As 0.710 0.228 0.270
As 0.051 0.568 0.275
As 0.379 0.568 0.275
As 0.721 0.906 0.275
As 0.675 0.714 0.722
As 0.017 0.052 0.723
As 0.342 0.052 0.723
As 0.677 0.379 0.727
As 0.012 0.379 0.727
As 0.346 0.714 0.722
Au 0.289 0.857 0.499
Au 0.653 0.857 0.499
Au 0.975 0.510 0.499
Au 0.619 0.510 0.499
O 0.923 0.672 0.203
O 0.198 0.002 0.195
O 0.223 0.510 0.349
O 0.186 0.805 0.350
O 0.865 0.948 0.195
O 0.555 0.805 0.350
O 0.587 0.001 0.195
O 0.869 0.342 0.199
O 0.894 0.852 0.350
O 0.845 0.136 0.346
O 0.536 0.289 0.197
O 0.224 0.136 0.346
O 0.259 0.342 0.199
O 0.539 0.672 0.203
O 0.548 0.168 0.342
O 0.517 0.466 0.349
O 0.204 0.622 0.199
O 0.886 0.466 0.349
O 0.714 0.564 0.648
O 0.752 0.902 0.648
O 0.656 0.539 0.799
O 0.602 0.822 0.798
O 0.421 0.608 0.649
O 0.930 0.867 0.795
O 0.382 0.902 0.648
O 0.425 0.235 0.652
O 0.316 0.867 0.795
O 0.268 0.149 0.803
O 0.090 0.948 0.648
O 0.601 0.200 0.802
O 0.046 0.235 0.652
O 0.083 0.564 0.649
O 0.985 0.200 0.802
O 0.935 0.486 0.801
O 0.755 0.271 0.655
O 0.266 0.539 0.799
Tl has 3 or 6 O at 2.40–2.90 Å; Ag has 2 or 3 O at 2.17–2.34 Å; As has 6 O at 1.81–1.90 Å; Au has 2 O at 2.04–2.06 Å; Tl–Ag contacts of 2.63–2.66 Å.
By those neighbours, no two Tl share an anion; no two Ag share an anion; the As polyhedra share edges with one another and form sheets; no two Au share an anion. All the bonds between cations and anions together form sheets.

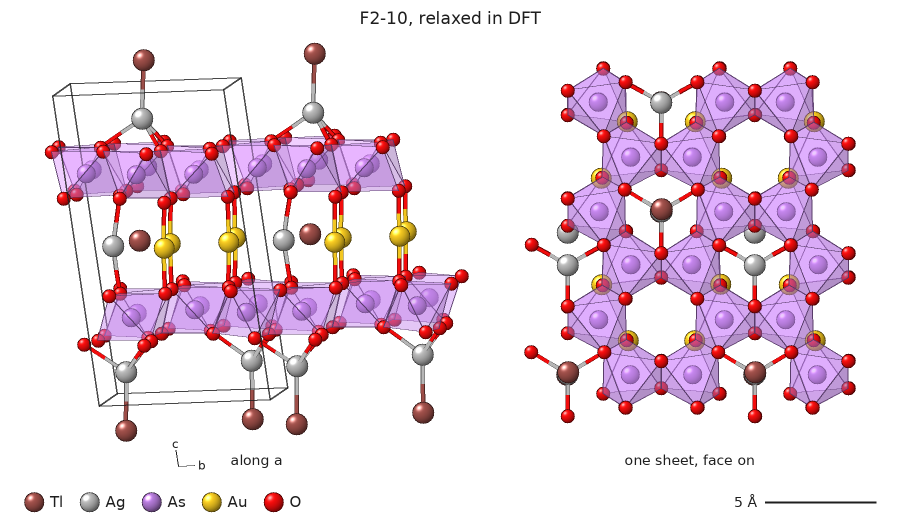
F2-10, relaxed in DFT, seen along a (left) and as one sheet, face on (right), with its conventional cell outlined. Polyhedra are drawn round As, and the bonds of Tl are left out.

Volume 14.19 Å³/atom. Energy +12.4 meV/atom above DFT's lowest, where the learned potential had +2.6 above its own lowest of these.
On the final k-mesh, 3×3×2, the largest force is 0.023 eV/Å.
The gap is 1.35 eV, and the smallest direct one 1.81 eV.
The valence top lies at k = (0.000, 0.333, 0.500) in the calculated cell's axes, and is 62% Au d, 15% O p, 13% Ag d and 5% Au s. Its inverse masses along x, y and z are -1.20, 1.21 and 0.07 per electron mass.
The conduction bottom lies at k = (0.000, 0.000, 0.500) in the calculated cell's axes, and is 23% O p, 22% As s, 19% O s, 11% Au d and 6% Ag s. Its inverse masses along x, y and z are 1.89, 1.73 and 2.12 per electron mass.
The relaxation and the bands in r²SCAN+rVV10 took 8096 s on 16 CPU cores (AMD EPYC).
In our DFT code, on that code's own k-mesh, r²SCAN without rVV10 gives a gap of 1.36 eV and the hybrid with 19.9% exact exchange 2.77 eV. That share is 1/ε∞, with ε∞ = 5.03 from r²SCAN's linear response for S32, since this one's own ε∞ wasn't calculated. Adding the shift gives 2.76 eV.
The density of states per eV and atom, smeared by 0.1 eV, against the energy in eV from the valence top. An orbital's share counts only what lies in the atoms' spheres. Energies with no states are left out. Columns: total, O p, As s, As p, Ag d, Au d.
-8.0: 0.23 0.11 0.00 0.05 0.00 0.01
-7.8: 0.33 0.16 0.00 0.07 0.00 0.01
-7.6: 0.41 0.20 0.00 0.08 0.00 0.01
-7.4: 0.42 0.21 0.00 0.08 0.00 0.01
-7.2: 0.50 0.25 0.00 0.10 0.00 0.01
-7.0: 0.51 0.26 0.00 0.10 0.00 0.01
-6.8: 0.41 0.21 0.00 0.08 0.00 0.00
-6.6: 0.32 0.17 0.00 0.06 0.00 0.00
-6.4: 0.32 0.17 0.00 0.06 0.00 0.01
-6.2: 0.29 0.15 0.00 0.04 0.00 0.01
-6.0: 0.36 0.19 0.00 0.05 0.01 0.01
-5.8: 0.28 0.15 0.00 0.04 0.00 0.01
-5.6: 0.22 0.10 0.00 0.01 0.00 0.01
-5.4: 0.30 0.14 0.00 0.02 0.01 0.02
-5.2: 0.47 0.24 0.00 0.03 0.01 0.03
-5.0: 0.52 0.25 0.00 0.03 0.02 0.06
-4.8: 0.52 0.24 0.00 0.02 0.03 0.06
-4.6: 0.46 0.21 0.00 0.01 0.03 0.06
-4.4: 0.64 0.28 0.00 0.02 0.05 0.12
-4.2: 0.64 0.30 0.00 0.01 0.05 0.10
-4.0: 0.77 0.38 0.00 0.01 0.07 0.10
-3.8: 0.91 0.46 0.00 0.01 0.09 0.10
-3.6: 0.98 0.47 0.00 0.01 0.12 0.11
-3.4: 0.95 0.46 0.00 0.01 0.12 0.11
-3.2: 0.99 0.50 0.00 0.01 0.11 0.13
-3.0: 1.08 0.54 0.00 0.01 0.13 0.14
-2.8: 1.16 0.56 0.00 0.01 0.18 0.15
-2.6: 1.10 0.51 0.00 0.01 0.21 0.15
-2.4: 0.99 0.40 0.00 0.01 0.26 0.14
-2.2: 1.16 0.45 0.00 0.01 0.30 0.20
-2.0: 0.88 0.31 0.00 0.01 0.17 0.25
-1.8: 0.51 0.15 0.00 0.00 0.13 0.14
-1.6: 0.69 0.19 0.00 0.00 0.21 0.15
-1.4: 0.94 0.28 0.00 0.01 0.28 0.18
-1.2: 0.50 0.15 0.00 0.00 0.16 0.08
-1.0: 0.11 0.03 0.00 0.00 0.02 0.02
-0.8: 0.07 0.02 0.00 0.00 0.01 0.01
-0.6: 0.05 0.01 0.00 0.00 0.00 0.02
-0.4: 0.05 0.01 0.00 0.00 0.00 0.02
-0.2: 0.08 0.01 0.00 0.00 0.02 0.03
0.0: 0.13 0.02 0.00 0.00 0.03 0.06
0.2: 0.01 0.00 0.00 0.00 0.00 0.00
1.4: 0.01 0.00 0.00 0.00 0.00 0.00
1.6: 0.01 0.00 0.00 0.00 0.00 0.00
1.8: 0.06 0.01 0.01 0.00 0.00 0.01
2.0: 0.06 0.01 0.01 0.00 0.00 0.01
2.2: 0.05 0.01 0.01 0.00 0.00 0.01
2.4: 0.11 0.03 0.01 0.00 0.00 0.01
2.6: 0.13 0.03 0.02 0.00 0.00 0.01
2.8: 0.15 0.03 0.02 0.00 0.00 0.01
3.0: 0.21 0.04 0.02 0.00 0.00 0.01
3.2: 0.24 0.05 0.02 0.00 0.00 0.01
3.4: 0.31 0.07 0.03 0.01 0.01 0.01
3.6: 0.35 0.09 0.04 0.01 0.00 0.01
3.8: 0.43 0.13 0.08 0.01 0.00 0.01
4.0: 0.54 0.17 0.09 0.01 0.00 0.01
4.2: 0.54 0.18 0.10 0.01 0.00 0.02
4.4: 0.44 0.15 0.08 0.00 0.00 0.02
4.6: 0.14 0.04 0.02 0.00 0.00 0.01
4.8: 0.16 0.02 0.01 0.00 0.00 0.00
5.0: 0.18 0.03 0.01 0.00 0.00 0.00
5.2: 0.16 0.02 0.01 0.00 0.00 0.00
5.4: 0.16 0.02 0.00 0.00 0.00 0.00
5.6: 0.15 0.02 0.00 0.00 0.00 0.00
5.8: 0.09 0.01 0.00 0.00 0.00 0.00
6.0: 0.05 0.01 0.00 0.00 0.00 0.00
6.2: 0.03 0.00 0.00 0.00 0.00 0.00
6.4: 0.08 0.01 0.00 0.01 0.00 0.00
6.6: 0.13 0.01 0.00 0.03 0.00 0.00
6.8: 0.19 0.02 0.00 0.04 0.00 0.00
7.0: 0.31 0.03 0.00 0.07 0.00 0.00
7.2: 0.30 0.03 0.00 0.06 0.00 0.00
7.4: 0.30 0.03 0.00 0.07 0.00 0.00
7.6: 0.31 0.03 0.00 0.06 0.00 0.00
7.8: 0.38 0.04 0.00 0.07 0.00 0.00
8.0: 0.45 0.06 0.00 0.08 0.00 0.00
8.2: 0.37 0.05 0.00 0.07 0.00 0.00
8.4: 0.36 0.05 0.00 0.08 0.00 0.00
8.6: 0.28 0.04 0.00 0.06 0.00 0.00
8.8: 0.40 0.06 0.00 0.08 0.00 0.00
9.0: 0.43 0.07 0.00 0.10 0.00 0.00
9.2: 0.44 0.07 0.00 0.10 0.00 0.00
9.4: 0.41 0.08 0.00 0.11 0.00 0.00
9.6: 0.39 0.07 0.00 0.10 0.00 0.00

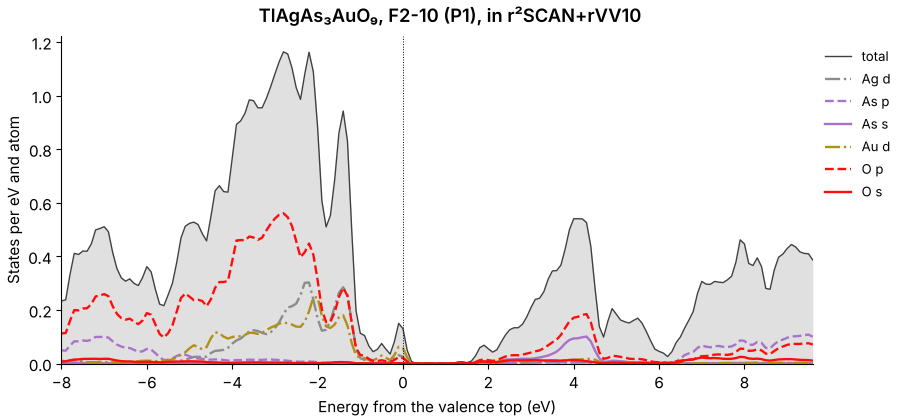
Density of states of F2-10, smeared by 0.1 eV. The gap on the k-mesh is 1.35 eV. The valence top has most weight on Au d, and the conduction bottom on O p. No bands along a path were calculated for this cell of 60 atoms.

F2-24, an ordering of polymorph F2, has 60 atoms in the cell that was calculated.
Relaxed:
P1; a 8.457, b 8.466, c 14.551, α 73.2, β 73.2, γ 60.0
Tl 0.755 0.165 0.913
Tl 0.090 0.496 0.910
Tl 0.885 0.324 0.498
Tl 0.360 0.769 0.093
Ag 0.424 0.833 0.900
Ag 0.024 0.434 0.104
Ag 0.355 0.553 0.500
Ag 0.689 0.098 0.104
As 0.146 0.229 0.723
As 0.149 0.898 0.726
As 0.487 0.557 0.726
As 0.486 0.226 0.725
As 0.810 0.897 0.726
As 0.818 0.556 0.724
As 0.961 0.049 0.275
As 0.967 0.705 0.277
As 0.293 0.379 0.278
As 0.299 0.050 0.275
As 0.638 0.707 0.274
As 0.636 0.377 0.276
Au 0.447 0.845 0.500
Au 0.440 0.198 0.500
Au 0.790 0.845 0.500
Au 0.084 0.907 0.501
O 0.254 0.279 0.797
O 0.201 0.998 0.802
O 0.715 0.125 0.652
O 0.385 0.163 0.649
O 0.919 0.329 0.803
O 0.751 0.794 0.651
O 0.587 0.609 0.802
O 0.533 0.329 0.804
O 0.047 0.458 0.650
O 0.715 0.500 0.652
O 0.253 0.665 0.798
O 0.091 0.124 0.651
O 0.920 0.942 0.802
O 0.870 0.664 0.797
O 0.387 0.794 0.651
O 0.048 0.837 0.650
O 0.584 0.996 0.803
O 0.427 0.457 0.652
O 0.147 0.937 0.352
O 0.852 0.895 0.350
O 0.122 0.141 0.200
O 0.784 0.198 0.199
O 0.817 0.227 0.349
O 0.067 0.863 0.204
O 0.484 0.264 0.352
O 0.191 0.226 0.350
O 0.451 0.478 0.204
O 0.122 0.533 0.198
O 0.146 0.558 0.352
O 0.401 0.199 0.200
O 0.817 0.601 0.349
O 0.529 0.559 0.350
O 0.788 0.812 0.199
O 0.451 0.864 0.203
O 0.487 0.895 0.350
O 0.732 0.533 0.197
Tl has 3 or 6 O at 2.40–2.88 Å; Ag has 2 or 3 O at 2.26–2.33 Å; As has 6 O at 1.81–1.89 Å; Au has 2 O at 2.04–2.07 Å; Tl–Ag contacts of 2.63–2.66 Å.
By those neighbours, no two Tl share an anion; no two Ag share an anion; the As polyhedra share edges with one another and form sheets; no two Au share an anion. All the bonds between cations and anions together form sheets.
Volume 14.18 Å³/atom. Energy +14.8 meV/atom above DFT's lowest, where the learned potential had +3.8 above its own lowest of these.
On the final k-mesh, 3×4×2, the largest force is 0.032 eV/Å.
The gap is 1.10 eV, and the smallest direct one 1.49 eV.
The valence top lies at k = (0.333, 0.500, 0.500) in the calculated cell's axes, and is 70% Au d, 17% O p and 4% Au s. Its inverse masses along x, y and z are 1.76, 0.20 and 0.12 per electron mass.
The conduction bottom lies at k = (0.000, 0.000, 0.500) in the calculated cell's axes, and is 23% O p, 21% As s, 19% O s, 12% Au d and 7% Ag s. Its inverse masses along x, y and z are 1.58, 1.70 and 2.03 per electron mass.
The relaxation and the bands in r²SCAN+rVV10 took 19363 s on 16 CPU cores (Intel(R) Xeon(R) Processor @ 2.80GHz).
In our DFT code, on that code's own k-mesh, r²SCAN without rVV10 gives a gap of 1.11 eV and the hybrid with 19.9% exact exchange 2.48 eV. That share is 1/ε∞, with ε∞ = 5.03 from r²SCAN's linear response for S32, since this one's own ε∞ wasn't calculated. Adding the shift gives 2.47 eV.
